# Absorption with the atoms in motion: Rb9Ca5Sn4H27, polymorph S10

The nominal charges in Rb9Ca5Sn4H27 are Rb +1, Ca +2, Sn +2 and H -1.

## Absorption with the atoms in motion, of Rb9Ca5Sn4H27 in polymorph S10

Structure: S10 (P1), 45 atoms

Displacing a supercell's atoms lets light drive transitions that the static crystal forbids, by momentum or by symmetry, and it shifts and smears the allowed ones. So the independent-particle spectrum of the main supercell of 90 atoms, from the calculation of the gap against temperature, is compared at rest and as displaced for 300 K. Each is VASP's, in r²SCAN+rVV10 at the held density, on a 4×3×2 mesh of 12 distinct wave vectors, with Gaussians of 0.1 eV. It is used up to 5.17 eV, within which the empty bands cover every transition. The density comes from one wave vector and the mesh need not have the crystal's symmetry, so directions that should be alike can differ a little.

### At rest

The least gap on the mesh is 1.9499 eV. VASP printed these diagonal components:

```
  frequency dependent IMAGINARY DIELECTRIC FUNCTION (independent particle, no local field effects) density-density
     E(ev)      X         Y         Z
    1.000000    0.000000    0.000000    0.000000
    1.100000    0.000000    0.000000    0.000000
    1.200000    0.000000    0.000000    0.000000
    1.300000    0.000000    0.000000    0.000000
    1.400000    0.000000    0.000000    0.000000
    1.500000    0.000000    0.000000    0.000000
    1.600000    0.000000    0.000000    0.000000
    1.700000    0.000024    0.000046    0.000006
    1.800000    0.001575    0.003092    0.000400
    1.900000    0.014054    0.028290    0.003593
    2.000000    0.017795    0.040524    0.007915
    2.100000    0.012812    0.081158    0.056805
    2.200000    0.034858    0.273417    0.218019
    2.300000    0.074277    0.566476    0.317161
    2.400000    0.140604    0.956141    0.275078
    2.500000    0.202443    1.283635    0.364701
    2.600000    0.238199    2.243785    0.665480
    2.700000    0.261711    3.474014    1.089444
    2.800000    0.315902    4.248612    1.307485
    2.900000    0.319008    4.352457    1.118189
    3.000000    0.313953    5.100694    1.135174
    3.100000    0.299883    7.240624    1.237532
    3.200000    0.443353    7.573128    1.214069
    3.300000    0.644708    7.313977    1.155488
    3.400000    0.819387    6.731641    1.122667
    3.500000    1.173858    5.292468    1.087432
    3.600000    1.290853    4.593384    1.375835
    3.700000    1.254793    4.934537    1.791947
    3.800000    1.427245    4.432840    2.184904
    3.900000    1.715577    3.608333    2.711814
    4.000000    2.283418    3.154962    3.042755
    4.100000    2.784451    2.927220    3.589287
    4.200000    2.828937    2.408218    3.339263
    4.300000    3.193338    1.986005    3.540547
    4.400000    3.713765    1.951682    3.771342
    4.500000    3.801491    1.856713    3.764187
    4.600000    3.755742    1.683239    3.594261
    4.700000    3.866727    1.841639    3.204755
    4.800000    3.949494    2.081636    3.132635
    4.900000    3.958677    2.205722    3.396736
    5.000000    4.031353    2.399884    3.700785
    5.100000    4.200824    2.618138    3.816233
```

### At 300 K, snapshot 2

The least gap on the mesh is 1.6325 eV. VASP printed these diagonal components:

```
  frequency dependent IMAGINARY DIELECTRIC FUNCTION (independent particle, no local field effects) density-density
     E(ev)      X         Y         Z
    1.000000    0.000000    0.000000    0.000000
    1.100000    0.000000    0.000000    0.000000
    1.200000    0.000000    0.000000    0.000000
    1.300000    0.000000    0.000000    0.000000
    1.400000    0.000022    0.000044    0.000021
    1.500000    0.001033    0.002254    0.001147
    1.600000    0.008265    0.023058    0.012484
    1.700000    0.022556    0.085556    0.057458
    1.800000    0.039661    0.198021    0.125483
    1.900000    0.073830    0.479504    0.168452
    2.000000    0.103846    0.856287    0.253936
    2.100000    0.112063    1.164006    0.396518
    2.200000    0.144349    1.476034    0.481364
    2.300000    0.181928    1.571674    0.494720
    2.400000    0.231757    1.922030    0.520281
    2.500000    0.272617    3.779042    0.670601
    2.600000    0.317068    5.508090    0.934148
    2.700000    0.370137    5.384271    1.086113
    2.800000    0.337831    5.935315    1.004625
    2.900000    0.344679    6.083177    0.938221
    3.000000    0.428851    5.931750    1.028967
    3.100000    0.505216    5.834356    1.101264
    3.200000    0.684403    6.335380    1.275505
    3.300000    1.016589    6.247770    1.458446
    3.400000    1.210492    5.247021    1.692906
    3.500000    1.237045    4.473959    1.845676
    3.600000    1.413585    3.578137    1.942541
    3.700000    1.802765    3.475431    2.234453
    3.800000    2.118624    3.144377    2.646258
    3.900000    2.340533    2.689336    2.695571
    4.000000    2.460422    2.369563    2.768640
    4.100000    2.682640    2.218098    2.944871
    4.200000    2.952580    2.218373    3.303057
    4.300000    3.194728    2.171710    3.498488
    4.400000    3.114112    2.072962    3.280263
    4.500000    3.335520    1.989275    3.223164
    4.600000    3.760975    1.953290    3.401062
    4.700000    3.986330    2.007438    3.462180
    4.800000    4.323209    2.204276    3.553790
    4.900000    4.325692    2.422103    3.630574
    5.000000    4.298669    2.488458    3.834845
    5.100000    4.373748    2.575981    3.959211
```

### At 300 K, snapshot 4

The least gap on the mesh is 1.9147 eV. VASP printed these diagonal components:

```
  frequency dependent IMAGINARY DIELECTRIC FUNCTION (independent particle, no local field effects) density-density
     E(ev)      X         Y         Z
    1.000000    0.000000    0.000000    0.000000
    1.100000    0.000000    0.000000    0.000000
    1.200000    0.000000    0.000000    0.000000
    1.300000    0.000000    0.000000    0.000000
    1.400000    0.000000    0.000000    0.000000
    1.500000    0.000000    0.000000    0.000000
    1.600000    0.000000    0.000000    0.000000
    1.700000    0.000135    0.000043    0.000010
    1.800000    0.007029    0.002710    0.000562
    1.900000    0.055060    0.038351    0.007073
    2.000000    0.104074    0.181106    0.036168
    2.100000    0.116710    0.377140    0.060474
    2.200000    0.084171    0.857687    0.113924
    2.300000    0.076000    1.540995    0.366274
    2.400000    0.135265    2.363027    0.758744
    2.500000    0.255133    2.886974    1.083372
    2.600000    0.326855    2.903572    1.141166
    2.700000    0.387220    4.012402    1.272757
    2.800000    0.415015    5.882145    1.840145
    2.900000    0.397793    7.282907    1.802549
    3.000000    0.391407    7.420204    1.396706
    3.100000    0.464395    6.167468    1.289688
    3.200000    0.652149    5.170988    1.337838
    3.300000    0.845527    5.080764    1.550750
    3.400000    0.904606    4.293179    1.567510
    3.500000    0.968469    4.100569    1.609768
    3.600000    1.117893    3.807355    1.806897
    3.700000    1.460800    3.712231    2.038472
    3.800000    1.813331    3.177517    2.299393
    3.900000    2.109979    2.805328    2.610188
    4.000000    2.129911    2.699290    2.792425
    4.100000    2.359686    2.571402    2.949466
    4.200000    2.806066    2.406303    3.014080
    4.300000    3.014831    2.289202    3.096228
    4.400000    3.268896    2.259186    3.181291
    4.500000    3.699120    2.358553    3.339295
    4.600000    3.917889    2.354587    3.728603
    4.700000    3.903276    2.379688    3.807576
    4.800000    4.341907    2.436732    3.756358
    4.900000    4.679524    2.510764    3.780352
    5.000000    4.438870    2.515880    3.705227
    5.100000    4.278933    2.579416    3.663403
```

### At 300 K, snapshot 6

The least gap on the mesh is 1.7783 eV. VASP printed these diagonal components:

```
  frequency dependent IMAGINARY DIELECTRIC FUNCTION (independent particle, no local field effects) density-density
     E(ev)      X         Y         Z
    1.000000    0.000000    0.000000    0.000000
    1.100000    0.000000    0.000000    0.000000
    1.200000    0.000000    0.000000    0.000000
    1.300000    0.000000    0.000000    0.000000
    1.400000    0.000000    0.000000    0.000000
    1.500000    0.000010    0.000004    0.000002
    1.600000    0.000998    0.000402    0.000164
    1.700000    0.013309    0.005850    0.002285
    1.800000    0.026806    0.031480    0.008001
    1.900000    0.022257    0.161472    0.028300
    2.000000    0.032610    0.340984    0.063242
    2.100000    0.046585    0.396030    0.089330
    2.200000    0.047791    0.433437    0.091530
    2.300000    0.089008    0.694754    0.132465
    2.400000    0.168769    1.560237    0.280398
    2.500000    0.253614    2.891114    0.510721
    2.600000    0.335709    3.843303    0.864101
    2.700000    0.410978    5.038278    1.123570
    2.800000    0.481919    5.910308    0.983962
    2.900000    0.517773    6.132414    0.968228
    3.000000    0.517546    6.045303    1.012971
    3.100000    0.635129    6.706968    1.067731
    3.200000    0.851324    6.697117    1.250353
    3.300000    1.057648    5.441120    1.388074
    3.400000    1.299587    4.560726    1.508670
    3.500000    1.405443    3.873724    1.630593
    3.600000    1.586607    3.172299    1.849109
    3.700000    1.679939    2.753026    2.155384
    3.800000    1.791953    2.723570    2.459498
    3.900000    2.101728    2.949477    2.727375
    4.000000    2.382537    2.998614    3.033053
    4.100000    2.629902    2.849807    3.074049
    4.200000    2.791820    2.420102    3.085095
    4.300000    2.938671    2.278206    3.224506
    4.400000    3.186627    2.398419    3.358824
    4.500000    3.483107    2.397712    3.498744
    4.600000    3.600995    2.469001    3.556307
    4.700000    3.816283    2.559832    3.726407
    4.800000    4.226754    2.540001    3.876110
    4.900000    4.342847    2.548831    3.684923
    5.000000    4.279805    2.576257    3.689784
    5.100000    4.020476    2.535821    3.800419
```

### At 300 K, snapshot 8

The least gap on the mesh is 1.9893 eV. VASP printed these diagonal components:

```
  frequency dependent IMAGINARY DIELECTRIC FUNCTION (independent particle, no local field effects) density-density
     E(ev)      X         Y         Z
    1.000000    0.000000    0.000000    0.000000
    1.100000    0.000000    0.000000    0.000000
    1.200000    0.000000    0.000000    0.000000
    1.300000    0.000000    0.000000    0.000000
    1.400000    0.000000    0.000000    0.000000
    1.500000    0.000000    0.000000    0.000000
    1.600000    0.000000    0.000000    0.000000
    1.700000    0.000001    0.000002    0.000000
    1.800000    0.000114    0.000475    0.000099
    1.900000    0.003574    0.014983    0.003406
    2.000000    0.024692    0.135141    0.025661
    2.100000    0.078820    0.668024    0.072715
    2.200000    0.148430    1.608953    0.170667
    2.300000    0.173126    2.259351    0.368530
    2.400000    0.175480    2.297535    0.637294
    2.500000    0.198595    2.380302    0.644983
    2.600000    0.207999    2.636881    0.658609
    2.700000    0.228871    3.168053    0.881054
    2.800000    0.233702    4.494613    1.074819
    2.900000    0.236414    5.772676    1.030679
    3.000000    0.257494    7.138036    0.966883
    3.100000    0.321698    8.076968    0.983667
    3.200000    0.427603    7.182153    0.862278
    3.300000    0.571346    5.525559    0.842256
    3.400000    0.808156    4.773041    1.085169
    3.500000    1.024578    4.310203    1.349215
    3.600000    1.222071    4.004006    1.681114
    3.700000    1.465063    3.545245    2.240177
    3.800000    1.530159    2.850931    2.560404
    3.900000    1.725267    2.725514    2.583591
    4.000000    1.902605    2.817575    2.565953
    4.100000    2.047153    2.628741    2.609001
    4.200000    2.470928    2.469370    2.679059
    4.300000    2.909147    2.331325    2.791575
    4.400000    3.273882    2.131131    2.810253
    4.500000    3.589881    2.088619    2.634094
    4.600000    3.789751    2.123440    2.679238
    4.700000    4.130483    2.256819    2.946412
    4.800000    4.160035    2.296846    3.353826
    4.900000    4.090033    2.230682    3.591664
    5.000000    4.297879    2.262197    3.732141
    5.100000    4.410051    2.396795    3.721952
```

### The onset and the weight

VASP's data file has the same curves more finely. Averaged over the three directions, over steps of 0.02 eV, and over each pair of arrangements, they are:

```
E (eV), at rest, snapshots 2 and 4, snapshots 6 and 8
1.44 0.0000 0.0001 0.0000
1.46 0.0000 0.0002 0.0000
1.48 0.0000 0.0004 0.0000
1.50 0.0000 0.0007 0.0000
1.52 0.0000 0.0013 0.0000
1.54 0.0000 0.0022 0.0000
1.56 0.0000 0.0035 0.0001
1.58 0.0000 0.0051 0.0001
1.60 0.0000 0.0073 0.0003
1.62 0.0000 0.0101 0.0005
1.64 0.0000 0.0134 0.0010
1.66 0.0000 0.0175 0.0016
1.68 0.0000 0.0222 0.0025
1.70 0.0000 0.0277 0.0036
1.72 0.0001 0.0337 0.0049
1.74 0.0002 0.0401 0.0062
1.76 0.0004 0.0469 0.0077
1.78 0.0009 0.0542 0.0092
1.80 0.0017 0.0623 0.0112
1.82 0.0031 0.0720 0.0139
1.84 0.0052 0.0839 0.0178
1.86 0.0081 0.0986 0.0232
1.88 0.0116 0.1165 0.0303
1.90 0.0153 0.1372 0.0391
1.92 0.0187 0.1599 0.0494
1.94 0.0213 0.1838 0.0610
1.96 0.0226 0.2081 0.0738
1.98 0.0227 0.2322 0.0880
2.00 0.0221 0.2559 0.1038
2.02 0.0219 0.2791 0.1219
2.04 0.0234 0.3020 0.1427
2.06 0.0281 0.3247 0.1668
2.08 0.0369 0.3475 0.1943
2.10 0.0506 0.3713 0.2254
2.12 0.0689 0.3969 0.2599
2.14 0.0915 0.4251 0.2971
2.16 0.1174 0.4565 0.3362
2.18 0.1457 0.4906 0.3764
2.20 0.1755 0.5263 0.4168
2.22 0.2058 0.5624 0.4569
2.24 0.2358 0.5979 0.4967
2.26 0.2650 0.6328 0.5367
2.28 0.2927 0.6681 0.5775
2.30 0.3193 0.7055 0.6196
2.32 0.3452 0.7471 0.6634
2.34 0.3715 0.7947 0.7086
2.36 0.3988 0.8500 0.7552
2.38 0.4276 0.9144 0.8032
2.40 0.4573 0.9892 0.8535
2.42 0.4871 1.0753 0.9066
2.44 0.5164 1.1719 0.9633
2.46 0.5460 1.2766 1.0230
2.48 0.5783 1.3848 1.0847
2.50 0.6177 1.4908 1.1464
2.52 0.6695 1.5891 1.2061
2.54 0.7383 1.6755 1.2626
2.56 0.8264 1.7480 1.3164
2.58 0.9320 1.8070 1.3694
2.60 1.0494 1.8547 1.4248
2.62 1.1714 1.8950 1.4858
2.64 1.2910 1.9330 1.5549
2.66 1.4040 1.9742 1.6329
2.68 1.5094 2.0239 1.7185
2.70 1.6080 2.0864 1.8085
2.72 1.7004 2.1642 1.8985
2.74 1.7852 2.2565 1.9844
2.76 1.8587 2.3595 2.0632
2.78 1.9168 2.4664 2.1336
2.80 1.9561 2.5683 2.1962
2.82 1.9757 2.6565 2.2525
2.84 1.9773 2.7246 2.3044
2.86 1.9653 2.7706 2.3533
2.88 1.9467 2.7966 2.3996
2.90 1.9307 2.8077 2.4428
2.92 1.9273 2.8095 2.4829
2.94 1.9461 2.8061 2.5211
2.96 1.9941 2.7987 2.5603
2.98 2.0741 2.7860 2.6045
3.00 2.1849 2.7657 2.6570
3.02 2.3212 2.7363 2.7185
3.04 2.4748 2.6978 2.7864
3.06 2.6351 2.6524 2.8548
3.08 2.7894 2.6049 2.9164
3.10 2.9240 2.5611 2.9642
3.12 3.0264 2.5276 2.9927
3.14 3.0888 2.5104 2.9988
3.16 3.1112 2.5133 2.9809
3.18 3.1022 2.5366 2.9395
3.20 3.0769 2.5766 2.8775
3.22 3.0509 2.6251 2.7995
3.24 3.0350 2.6710 2.7124
3.26 3.0315 2.7032 2.6239
3.28 3.0352 2.7133 2.5417
3.30 3.0375 2.6986 2.4720
3.32 3.0310 2.6626 2.4186
3.34 3.0123 2.6140 2.3820
3.36 2.9815 2.5632 2.3598
3.38 2.9406 2.5192 2.3473
3.40 2.8907 2.4866 2.3392
3.42 2.8314 2.4645 2.3307
3.44 2.7620 2.4476 2.3189
3.46 2.6834 2.4293 2.3030
3.48 2.5997 2.4045 2.2844
3.50 2.5187 2.3723 2.2658
3.52 2.4499 2.3362 2.2503
3.54 2.4023 2.3027 2.2405
3.56 2.3816 2.2789 2.2378
3.58 2.3891 2.2703 2.2423
3.60 2.4211 2.2787 2.2528
3.62 2.4705 2.3026 2.2669
3.64 2.5277 2.3375 2.2817
3.66 2.5830 2.3778 2.2944
3.68 2.6284 2.4179 2.3028
3.70 2.6595 2.4536 2.3062
3.72 2.6762 2.4823 2.3056
3.74 2.6820 2.5034 2.3035
3.76 2.6821 2.5178 2.3032
3.78 2.6813 2.5272 2.3080
3.80 2.6817 2.5331 2.3199
3.82 2.6833 2.5370 2.3397
3.84 2.6842 2.5397 2.3664
3.86 2.6832 2.5413 2.3982
3.88 2.6805 2.5420 2.4329
3.90 2.6789 2.5418 2.4688
3.92 2.6827 2.5406 2.5046
3.94 2.6968 2.5387 2.5388
3.96 2.7250 2.5368 2.5698
3.98 2.7691 2.5357 2.5961
4.00 2.8277 2.5369 2.6163
4.02 2.8963 2.5421 2.6300
4.04 2.9673 2.5525 2.6376
4.06 3.0311 2.5693 2.6408
4.08 3.0776 2.5926 2.6410
4.10 3.0984 2.6213 2.6398
4.12 3.0889 2.6537 2.6385
4.14 3.0504 2.6878 2.6383
4.16 2.9906 2.7216 2.6400
4.18 2.9222 2.7537 2.6446
4.20 2.8601 2.7833 2.6530
4.22 2.8175 2.8101 2.6654
4.24 2.8025 2.8338 2.6816
4.26 2.8164 2.8536 2.7011
4.28 2.8541 2.8684 2.7227
4.30 2.9070 2.8771 2.7456
4.32 2.9656 2.8793 2.7689
4.34 3.0223 2.8760 2.7923
4.36 3.0724 2.8698 2.8154
4.38 3.1136 2.8642 2.8380
4.40 3.1450 2.8633 2.8598
4.42 3.1659 2.8704 2.8805
4.44 3.1759 2.8873 2.8999
4.46 3.1745 2.9141 2.9176
4.48 3.1620 2.9495 2.9337
4.50 3.1404 2.9910 2.9486
4.52 3.1128 3.0357 2.9629
4.54 3.0831 3.0804 2.9776
4.56 3.0550 3.1220 2.9939
4.58 3.0308 3.1576 3.0131
4.60 3.0114 3.1856 3.0368
4.62 2.9963 3.2054 3.0662
4.64 2.9849 3.2188 3.1019
4.66 2.9766 3.2292 3.1438
4.68 2.9717 3.2410 3.1904
4.70 2.9714 3.2583 3.2393
4.72 2.9768 3.2832 3.2870
4.74 2.9887 3.3160 3.3300
4.76 3.0067 3.3546 3.3654
4.78 3.0293 3.3957 3.3916
4.80 3.0546 3.4358 3.4084
4.82 3.0808 3.4723 3.4168
4.84 3.1069 3.5035 3.4189
4.86 3.1329 3.5283 3.4173
4.88 3.1593 3.5464 3.4151
4.90 3.1872 3.5578 3.4151
4.92 3.2176 3.5628 3.4195
4.94 3.2514 3.5627 3.4290
4.96 3.2893 3.5587 3.4428
4.98 3.3315 3.5529 3.4584
5.00 3.3775 3.5471 3.4728
5.02 3.4248 3.5432 3.4832
5.04 3.4698 3.5427 3.4884
5.06 3.5076 3.5469 3.4886
5.08 3.5335 3.5566 3.4854
5.10 3.5440 3.5721 3.4810
5.12 3.5383 3.5932 3.4779
5.14 3.5184 3.6189 3.4782
```

Each is summed from zero, a row standing for 0.01 eV on either side, and the table gives the photon energy by which the area reaches each value. Areas are used since the mesh leaves spikes in the curve itself.

| Area under ε₂ from zero (eV) | Reached at rest by (eV) | At 300 K, snapshots 2 and 4 (eV) | At 300 K, snapshots 6 and 8 (eV) | Shift (meV) |
| --- | --- | --- | --- | --- |
| 0.01 | 2.154 | 1.849 | 2.001 | −229 ± 76 |
| 0.03 | 2.261 | 1.978 | 2.118 | −213 ± 70 |
| 0.1 | 2.441 | 2.178 | 2.285 | −209 ± 54 |
| 0.3 | 2.669 | 2.441 | 2.515 | −191 ± 37 |
| 1 | 3.033 | 2.809 | 2.898 | −179 ± 44 |
| 3 | 3.753 | 3.579 | 3.688 | −119 ± 54 |

The area in each window, in eV, shows how the motion changes the absorption there.

| Window (eV) | At rest | At 300 K |
| --- | --- | --- |
| 1.5 to 2.0 | 0.0029 | 0.0227 ± 0.0127 |
| 2.0 to 2.5 | 0.1305 | 0.3078 ± 0.0355 |
| 2.5 to 3.0 | 0.7911 | 1.0637 ± 0.0861 |
| 3.0 to 3.5 | 1.4365 | 1.3021 ± 0.0124 |
| 3.5 to 4.0 | 1.3055 | 1.2010 ± 0.0236 |
| 4.0 to 4.5 | 1.5032 | 1.3787 ± 0.0105 |
| 4.5 to 5.0 | 1.5453 | 1.6519 ± 0.0208 |

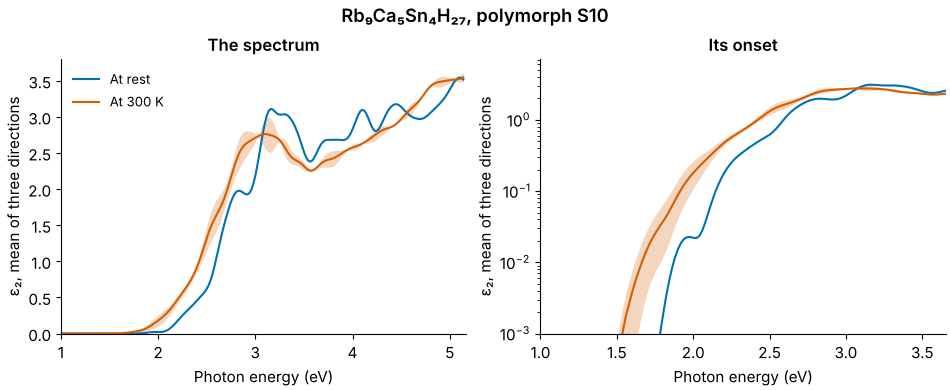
The imaginary part of the permittivity in a supercell of 90 atoms of PET-MAD's structure, at rest and displaced as at 300 K, on a linear and a logarithmic scale. The shading spans the two pairs of arrangements. Both curves have the same Gaussian smearing of 0.1 eV.

### Limits

Both curves are for PET-MAD's version of the structure, and not DFT's. At rest its gap is 1.90 eV where DFT's structure has 1.92 eV, and DFT's root mean square force on it is 0.06 eV/Å.

The mesh's least gap at rest is 1.95 eV, against 1.90 eV at the wave vectors where the gap's shift is followed. A mesh this coarse can leave false peaks in either curve, and no finer one was tried.

The smallest areas can follow the smearing's tail and each arrangement's outermost levels, whose least gaps on the mesh are 1.63, 1.91, 1.78 and 1.99 eV. Those depend on the supercell's size, so these shifts aren't the gap's.

Electrons and holes don't interact, the gap is that of r²SCAN+rVV10, and spin–orbit coupling, thermal expansion and polar waves longer than the supercell are left out.

The bars are half the difference between two pairs of arrangements, and at least one in the last digit. They cover sampling alone, and two pairs can agree by chance.

The arrangements are snapshots of classical dynamics in PET-MAD, with no zero-point motion. The farthest that an atom lies from its site in each is 1.87, 1.77, 2.55 and 2.61 Å.

### Wall time and hardware

VASP, r²SCAN+rVV10, self-consistent density and optical spectrum of a supercell of 90 atoms: a median of 69 min of wall time each (51 to 124 over 5 runs, to the nearest minute), on 60 virtual x86-64 CPUs of shared hosts, with one rank on each or on every other one
